# Isotope shifts of the vibrations: SrSn3PbTe9, polymorph F1

The nominal charges in SrSn3PbTe9 are Sr +2, Sn +4, Pb +4 and Te -2.

The state of this polymorph that was run is S7.

The modes are from r²SCAN+rVV10, in our DFT code. The log of the vibrations tells of the occupations.

Changing an isotope changes the masses and leaves the force constants alone, so the shifts show which atoms each line belongs to. The dynamical matrix was built again from the force constants that were calculated for the vibrations at Γ, with each of the elements below in turn given another mass, and modes were paired by the overlap of their eigenvectors. A star marks a pair whose squared overlap is under 0.7, where the new mass mixes neighbouring modes and the shift means little. The masses are physical constants.

| Element | Usual mass (amu) | Substituted mass (amu) |
| --- | --- | --- |
| Sr | 87.620 | 85.909 |
| Sn | 118.710 | 123.905 |
| Te | 127.600 | 129.906 |

| cm⁻¹ | Symmetry | Sr's share (%), and shift with ⁸⁶Sr (cm⁻¹) | Sn's share (%), and shift with ¹²⁴Sn (cm⁻¹) | Te's share (%), and shift with ¹³⁰Te (cm⁻¹) |
| --- | --- | --- | --- | --- |
| 12.6 | A | 5, 0.01 | 21, -0.06 | 43, -0.05 |
| 14.1 | A | 6, 0.01 | 22, -0.07 | 55, -0.07 |
| 17.9 | A | 3, 0.00 | 17, -0.07 | 59, -0.10 |
| 18.7 | A | 6, 0.01 | 11, -0.05 | 73, -0.12 |
| 19.4 | A | 1, 0.00 | 9, -0.04 | 24, -0.04 |
| 23.6 | A | 0, 0.00 | 62, -0.32 | 27, -0.06 |
| 24.2 | A | 0, 0.00 | 41, -0.22 | 38, -0.09 |
| 25.8 | A | 0, 0.00 | 21, -0.11 | 66, -0.15 |
| 28.3 | A | 2, 0.01 | 15, -0.09 | 32, -0.08 |
| 30.1 | A | 1, 0.00 | 33, -0.24 | 60, -0.17 |
| 31.8 | A | 3, 0.01 | 12, -0.09 | 72, -0.21 |
| 32.2 | A | 0, 0.00 | 60, -0.40 | 35, -0.10 |
| 32.4 | A | 1, 0.00 | 42, -0.29 | 51, -0.14 |
| 34.0 | A | 2, 0.01 | 42, -0.29 | 43, -0.13 |
| 35.1 | A | 3, 0.01 | 15, -0.12 | 70, -0.22 |
| 36.1 | A | 5, 0.02 | 28, -0.21 | 46, -0.15 |
| 38.0 | A | 2, 0.01 | 20, -0.17 | 52, -0.18 |
| 38.2 | A | 2, 0.01 | 24, -0.19 | 46, -0.16 |
| 41.5 | A | 5, 0.02 | 3, -0.04 | 30, -0.12 |
| 41.8 | A | 8, 0.03 | 17, -0.15 | 61, -0.22 |
| 43.8 | A | 6, 0.02 | 23, -0.22 | 56, -0.22 |
| 44.6 | A | 3, 0.01 | 22, -0.21 | 63, -0.25 |
| 46.0 | A | 12, 0.05 | 15, -0.15 | 66, -0.27 |
| 46.1 | A | 23, 0.10 | 1, -0.01 | 74, -0.31 |
| 47.3 | A | 6, 0.03 | 18, -0.18 | 73, -0.31 |
| 48.1 | A | 7, 0.03 | 10, -0.11 | 64, -0.28 |
| 49.3 | A | 7, 0.03 | 16, -0.19 | 56, -0.25 |
| 50.3 | A | 10, 0.05 | 13, -0.14 | 66, -0.29 |
| 51.7 | A | 2, 0.01 | 42, -0.48 | 49, -0.23 |
| 52.7 | A | 2, 0.01 | 31, -0.36 | 54, -0.26 |
| 53.4 | A | 0, 0.00 | 25, -0.28 | 57, -0.28 |
| 53.8 | A | 4, 0.02 | 14, -0.15 | 77, -0.37 |
| 55.4 | A | 2, 0.01 | 37, -0.47 | 46, -0.23 |
| 55.9 | A | 1, 0.01 | 43, -0.55 | 36, -0.18 |
| 56.8 | A | 1, 0.01 | 38, -0.45 | 51, -0.26 |
| 57.3 | A | 4, 0.02 | 56, -0.73 | 34, -0.18 |
| 58.0 | A | 3, 0.01 | 47, -0.59 | 45, -0.23 |
| 58.5 | A | 2, 0.01 | 48, -0.72* | 41, -0.23 |
| 58.7 | A | 2, 0.02 | 61, -0.59* | 33, -0.16 |
| 60.4 | A | 1, 0.01 | 31, -0.34* | 60, -0.34 |
| 60.7 | A | 1, 0.00 | 60, -0.86* | 38, -0.19 |
| 62.4 | A | 1, 0.00 | 47, -0.83* | 49, -0.29 |
| 62.7 | A | 1, 0.01 | 65, -0.74* | 30, -0.16 |
| 63.2 | A | 1, 0.00 | 70, -0.92 | 28, -0.17 |
| 63.7 | A | 1, 0.01 | 27, -0.37 | 66, -0.37 |
| 64.5 | A | 7, 0.05 | 13, -0.14 | 74, -0.42 |
| 65.9 | A | 1, 0.01 | 46, -0.78* | 43, -0.30 |
| 66.3 | A | 0, 0.00 | 44, -0.57* | 54, -0.30 |
| 66.5 | A | 1, 0.00 | 40, -0.40* | 51, -0.27 |
| 68.6 | A | 8, 0.05 | 13, -0.18 | 77, -0.47 |
| 71.1 | A | 3, 0.02 | 32, -0.49 | 61, -0.39 |
| 71.4 | A | 7, 0.05 | 16, -0.28 | 73, -0.47 |
| 72.3 | A | 4, 0.03 | 31, -0.44 | 62, -0.40 |
| 73.8 | A | 2, 0.01 | 23, -0.37 | 68, -0.45 |
| 75.8 | A | 22, 0.16 | 4, -0.08 | 72, -0.49 |
| 77.0 | A | 11, 0.08 | 17, -0.38 | 68, -0.48 |
| 77.7 | A | 7, 0.05 | 17, -0.24 | 73, -0.52 |
| 78.2 | A | 6, 0.05 | 12, -0.18 | 79, -0.54 |
| 79.2 | A | 1, 0.01 | 27, -0.48 | 69, -0.49 |
| 81.6 | A | 3, 0.02 | 17, -0.29 | 75, -0.55 |
| 81.7 | A | 3, 0.03 | 18, -0.33 | 75, -0.55 |
| 82.1 | A | 1, 0.01 | 16, -0.28 | 82, -0.60 |
| 83.6 | A | 1, 0.01 | 19, -0.35 | 76, -0.57 |
| 85.2 | A | 2, 0.02 | 20, -0.40 | 74, -0.57 |
| 85.5 | A | 3, 0.02 | 22, -0.42 | 74, -0.57 |
| 86.4 | A | 4, 0.03 | 14, -0.25 | 82, -0.63 |
| 86.9 | A | 5, 0.04 | 6, -0.10 | 89, -0.68 |
| 87.5 | A | 4, 0.03 | 3, -0.06 | 91, -0.71 |
| 88.1 | A | 3, 0.03 | 8, -0.16 | 88, -0.69 |
| 88.3 | A | 1, 0.01 | 6, -0.14 | 90, -0.72 |
| 88.6 | A | 1, 0.01 | 6, -0.09 | 91, -0.71 |
| 89.1 | A | 3, 0.03 | 4, -0.07 | 93, -0.74 |
| 89.6 | A | 1, 0.01 | 5, -0.09 | 92, -0.73 |
| 90.4 | A | 3, 0.02 | 7, -0.13 | 88, -0.71 |
| 91.7 | A | 3, 0.03 | 7, -0.13 | 88, -0.72 |
| 92.2 | A | 1, 0.01 | 7, -0.14 | 79, -0.65 |
| 92.6 | A | 1, 0.01 | 14, -0.27 | 84, -0.69 |
| 93.0 | A | 2, 0.02 | 10, -0.19 | 86, -0.71 |
| 93.7 | A | 1, 0.01 | 12, -0.23 | 85, -0.71 |
| 94.5 | A | 3, 0.03 | 10, -0.20 | 85, -0.72 |
| 94.8 | A | 5, 0.04 | 6, -0.11 | 87, -0.73 |
| 96.4 | A | 0, 0.00 | 17, -0.35 | 82, -0.70 |
| 97.1 | A | 3, 0.03 | 9, -0.24 | 87, -0.76 |
| 97.4 | A | 2, 0.02 | 8, -0.12 | 88, -0.75 |
| 97.9 | A | 0, 0.00 | 19, -0.37 | 81, -0.71 |
| 98.6 | A | 3, 0.02 | 11, -0.24 | 83, -0.73 |
| 99.7 | A | 1, 0.01 | 14, -0.29 | 84, -0.75 |
| 100.0 | A | 1, 0.01 | 7, -0.17 | 90, -0.81 |
| 100.3 | A | 0, 0.00 | 9, -0.18 | 85, -0.76 |
| 100.7 | A | 1, 0.01 | 13, -0.24 | 80, -0.72 |
| 102.8 | A | 7, 0.07 | 8, -0.17 | 82, -0.75 |
| 103.9 | A | 2, 0.02 | 9, -0.20 | 85, -0.79 |
| 104.7 | A | 3, 0.01 | 9, -0.23 | 79, -0.74 |
| 104.8 | A | 17, 0.18 | 5, -0.10 | 76, -0.71 |
| 105.7 | A | 3, 0.03 | 19, -0.39 | 72, -0.67 |
| 110.8 | A | 13, 0.12 | 20, -0.53 | 63, -0.63 |
| 112.2 | A | 17, 0.10 | 29, -0.79 | 52, -0.53 |
| 112.5 | A | 23, 0.43* | 19, -0.35 | 55, -0.55 |
| 112.8 | A | 3, -0.03* | 38, -0.93 | 56, -0.53 |
| 114.4 | A | 3, 0.03 | 23, -0.57 | 69, -0.71 |
| 116.3 | A | 37, 0.42 | 12, -0.27 | 50, -0.51 |
| 118.1 | A | 24, 0.22* | 14, -0.17 | 61, -0.64 |
| 118.3 | A | 12, 0.21* | 30, -0.95 | 57, -0.60 |
| 120.4 | A | 13, 0.17 | 23, -0.47 | 62, -0.66 |
| 123.0 | A | 1, 0.02 | 45, -1.15 | 52, -0.56 |
| 124.7 | A | 1, 0.01 | 45, -1.16 | 49, -0.54 |
| 127.2 | A | 60, 0.87 | 6, 0.01 | 34, -0.40 |
| 127.4 | A | 8, -0.01 | 45, -1.34 | 45, -0.49 |
| 128.1 | A | 68, 0.87 | 1, -0.02 | 31, -0.35 |
| 136.9 | A | 6, 0.06 | 1, -0.03 | 93, -1.15 |
| 137.2 | A | 19, 0.25 | 3, -0.17 | 78, -0.96 |
| 138.8 | A | 18, 0.22 | 0, 0.00 | 82, -1.03 |
| 139.6 | A | 2, 0.03 | 50, -1.41 | 46, -0.58 |
| 140.5 | A | 20, 0.24 | 4, -0.14 | 77, -0.98 |
| 142.2 | A | 22, 0.22 | 21, -0.88 | 56, -0.73 |
| 142.6 | A | 9, 0.17 | 29, -1.02 | 60, -0.77 |
| 143.2 | A | 26, 0.39 | 13, -0.25 | 61, -0.73 |
| 144.6 | A | 18, 0.28 | 38, -0.92 | 42, -0.55 |
| 145.2 | A | 43, 0.63 | 0, 0.00 | 57, -0.72 |
| 146.8 | A | 25, 0.36 | 10, -0.25 | 65, -0.85 |
| 149.9 | A | 31, 0.47 | 4, -0.10 | 65, -0.86 |
| 150.6 | A | 22, 0.36 | 4, -0.13 | 74, -0.96 |
| 152.5 | A | 8, 0.15 | 4, -0.12 | 87, -1.17 |

For a small change of mass, or a mode that the element dominates, and unless the mode mixes with a near one of its own symmetry, a shift is close to ω[√(1 − s(1 − m/m′)) − 1], where m and m′ are the two masses and s is the element's share of the kinetic energy. That is exact for a diatomic molecule, and for any mode to first order in the change of mass. For the mode at 140 cm⁻¹ (A) with ¹²⁴Sn that is 139.6 × [√(1 − 0.502 × 0.0419) − 1] = -1.48 cm⁻¹, against -1.41 from the whole matrix. The shifts are harmonic, and leave out the change of volume and the disorder of a mixture of isotopes.

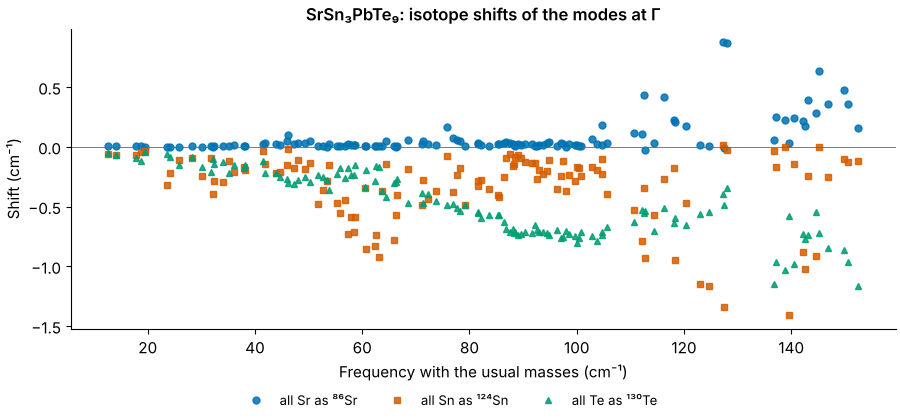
How far each real mode at Γ of polymorph F1 of SrSn3PbTe9 moves when all atoms of one element are given another isotope's mass.
